# Local structure and the atoms' vibrations: Si3Sn2Se9O, polymorph F2

The nominal charges in Si3Sn2Se9O are Si +4, Sn +4, Se -2 and O -2.

The phonons here are calculated in the learned interatomic potential that was used for the structure search.

Total scattering and X-ray absorption fine structure see distances between atoms, blurred by vibration. Neighbours tend to move together, so the blur is less than their separate motions would give. For two atoms joined by the unit vector d, the mean square relative displacement is σ² = d·U₁·d + d·U₂·d − 2⟨(d·u₁)(d·u₂)⟩, where U is an atom's own mean square displacement and the last term is summed over all the phonons with their phases.

Polymorph F2's values are those of ordering F2-1 (C2, 60 atoms) alone. It stands for 100% of the weight at 300 K, which is its own and that of any other orderings that weren't calculated and are assigned to it. It is periodic, so disorder among the sites isn't included.

## Polymorph F2

The phonons are the learned potential's, from a supercell of 1560 atoms and a mesh of 8×8×4 wave vectors. Distances are those of its static structure, with no thermal expansion.

### Near contacts

Each row is a set of contacts that symmetry makes equal, in the first shell of its two elements. Two elements are listed if their shortest distance is within 1.25 times the larger of their nearest-neighbour distances. A shell ends at the widest gap in their distances that begins within 1.35 times the shortest. σ² is in Å². The last column is the share of the two atoms' separate motion at 300 K that their moving together removes.

| Pair | Length (Å) | In the primitive cell | σ² at 20 K | σ² at 100 K | σ² at 200 K | σ² at 300 K | σ² at 450 K | σ² at 600 K | Correlation |
| --- | --- | --- | --- | --- | --- | --- | --- | --- | --- |
| Si–O | 1.622 | 2 | 0.0018 | 0.0018 | 0.0018 | 0.0019 | 0.0021 | 0.0024 | 91% |
| Si–O | 1.624 | 2 | 0.0018 | 0.0018 | 0.0018 | 0.0019 | 0.0021 | 0.0024 | 91% |
| Si–O | 1.633 | 2 | 0.0018 | 0.0018 | 0.0019 | 0.0020 | 0.0022 | 0.0025 | 92% |
| Si–O | 1.634 | 2 | 0.0018 | 0.0018 | 0.0019 | 0.0020 | 0.0022 | 0.0025 | 91% |
| Si–Se | 2.260 | 2 | 0.0020 | 0.0020 | 0.0023 | 0.0028 | 0.0037 | 0.0046 | 89% |
| Si–Se | 2.261 | 2 | 0.0020 | 0.0020 | 0.0023 | 0.0027 | 0.0036 | 0.0046 | 88% |
| Si–Se | 2.262 | 2 | 0.0020 | 0.0020 | 0.0023 | 0.0028 | 0.0037 | 0.0047 | 88% |
| Si–Se | 2.263 | 2 | 0.0020 | 0.0020 | 0.0023 | 0.0028 | 0.0037 | 0.0048 | 89% |
| Si–Se | 2.264 | 2 | 0.0020 | 0.0020 | 0.0023 | 0.0028 | 0.0038 | 0.0048 | 89% |
| Si–Se | 2.265 | 2 | 0.0020 | 0.0020 | 0.0023 | 0.0028 | 0.0037 | 0.0047 | 88% |
| Si–Se | 2.267 | 2 | 0.0020 | 0.0020 | 0.0024 | 0.0029 | 0.0038 | 0.0049 | 87% |
| Si–Se | 2.267 | 2 | 0.0020 | 0.0020 | 0.0023 | 0.0028 | 0.0037 | 0.0047 | 87% |
| Si–Se | 2.267 | 2 | 0.0020 | 0.0020 | 0.0023 | 0.0028 | 0.0038 | 0.0048 | 89% |
| Si–Se | 2.268 | 2 | 0.0020 | 0.0021 | 0.0023 | 0.0029 | 0.0038 | 0.0048 | 89% |
| Si–Se | 2.269 | 2 | 0.0020 | 0.0020 | 0.0023 | 0.0028 | 0.0037 | 0.0047 | 88% |
| Si–Se | 2.269 | 2 | 0.0020 | 0.0020 | 0.0024 | 0.0029 | 0.0038 | 0.0049 | 87% |
| Si–Se | 2.270 | 2 | 0.0020 | 0.0021 | 0.0024 | 0.0029 | 0.0038 | 0.0048 | 89% |
| Si–Se | 2.271 | 2 | 0.0020 | 0.0021 | 0.0024 | 0.0029 | 0.0038 | 0.0049 | 88% |
| Si–Se | 2.274 | 2 | 0.0020 | 0.0021 | 0.0024 | 0.0029 | 0.0038 | 0.0048 | 88% |
| Si–Se | 2.278 | 2 | 0.0020 | 0.0021 | 0.0024 | 0.0029 | 0.0039 | 0.0050 | 88% |
| Si–Se | 2.279 | 2 | 0.0020 | 0.0021 | 0.0024 | 0.0029 | 0.0039 | 0.0050 | 88% |
| Si–Se | 2.280 | 2 | 0.0020 | 0.0021 | 0.0024 | 0.0029 | 0.0039 | 0.0050 | 88% |
| Si–Se | 2.282 | 2 | 0.0021 | 0.0021 | 0.0025 | 0.0030 | 0.0040 | 0.0051 | 88% |
| Si–Se | 2.287 | 2 | 0.0021 | 0.0021 | 0.0025 | 0.0030 | 0.0040 | 0.0051 | 86% |
| Sn–Se | 2.524 | 2 | 0.0015 | 0.0016 | 0.0022 | 0.0030 | 0.0043 | 0.0057 | 88% |
| Sn–Se | 2.524 | 2 | 0.0015 | 0.0016 | 0.0022 | 0.0030 | 0.0043 | 0.0056 | 88% |
| Sn–Se | 2.524 | 2 | 0.0015 | 0.0016 | 0.0023 | 0.0031 | 0.0044 | 0.0057 | 88% |
| Sn–Se | 2.526 | 2 | 0.0015 | 0.0016 | 0.0022 | 0.0030 | 0.0043 | 0.0056 | 88% |
| Sn–Se | 2.527 | 2 | 0.0015 | 0.0016 | 0.0022 | 0.0030 | 0.0043 | 0.0056 | 88% |
| Sn–Se | 2.529 | 2 | 0.0015 | 0.0016 | 0.0023 | 0.0031 | 0.0043 | 0.0057 | 88% |
| Sn–Se | 2.529 | 2 | 0.0015 | 0.0016 | 0.0023 | 0.0031 | 0.0043 | 0.0057 | 87% |
| Sn–Se | 2.532 | 2 | 0.0015 | 0.0017 | 0.0023 | 0.0031 | 0.0044 | 0.0058 | 88% |
| Sn–Se | 2.534 | 2 | 0.0015 | 0.0017 | 0.0023 | 0.0031 | 0.0044 | 0.0058 | 88% |
| Sn–Se | 2.538 | 2 | 0.0015 | 0.0017 | 0.0023 | 0.0032 | 0.0045 | 0.0059 | 87% |
| Sn–Se | 2.539 | 2 | 0.0015 | 0.0017 | 0.0023 | 0.0032 | 0.0045 | 0.0060 | 88% |
| Sn–Se | 2.539 | 2 | 0.0015 | 0.0017 | 0.0023 | 0.0032 | 0.0045 | 0.0059 | 87% |
| Sn–Se | 2.539 | 2 | 0.0015 | 0.0017 | 0.0023 | 0.0032 | 0.0045 | 0.0059 | 87% |
| Sn–Se | 2.543 | 2 | 0.0016 | 0.0017 | 0.0024 | 0.0033 | 0.0047 | 0.0061 | 87% |
| Sn–Se | 2.547 | 2 | 0.0015 | 0.0017 | 0.0024 | 0.0033 | 0.0047 | 0.0061 | 86% |
| Sn–Se | 2.549 | 2 | 0.0016 | 0.0017 | 0.0024 | 0.0033 | 0.0047 | 0.0062 | 86% |

Where a shell is narrow, a measurement sees its thermal σ² and the static variance of its lengths added together. By kind, and split at any gap of over 0.2 Å, these are:

| Pair | Contacts in the primitive cell | Mean length (Å) | Static variance (Å²) | Thermal σ² at 20 K (Å²) | At 300 K | Range of lengths (Å) | Range of σ² at 300 K |
| --- | --- | --- | --- | --- | --- | --- | --- |
| Si–O | 8 | 1.628 | 0.0000 | 0.0018 | 0.0019 | 1.622 to 1.634 | 0.0019 to 0.0020 |
| Si–Se | 40 | 2.270 | 0.0001 | 0.0020 | 0.0029 | 2.260 to 2.287 | 0.0027 to 0.0030 |
| Sn–Se | 32 | 2.534 | 0.0001 | 0.0015 | 0.0031 | 2.524 to 2.549 | 0.0030 to 0.0033 |

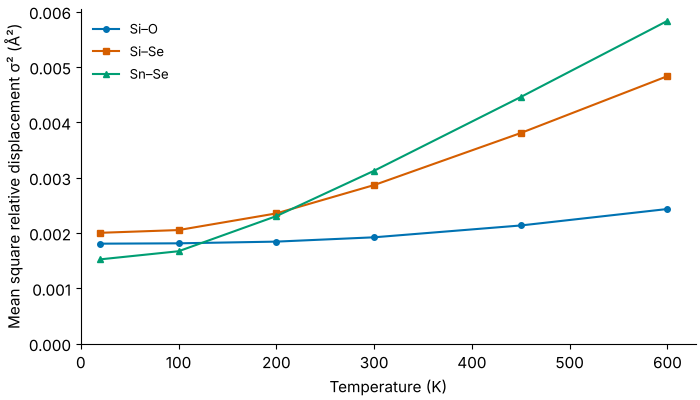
The mean σ² of each kind of near contact in F2. A stiff bond has a small value that rises slowly.

### Pair distribution

Every pair within 13.5 Å adds a Gaussian of variance σ² at its distance. With ρᵢⱼ(r) the pairs of two elements per Å and per atom, each counted from both of its atoms, ρ the atoms per Å³ and w an element's weight, G(r) = Σ wᵢ·wⱼ·ρᵢⱼ(r)/(⟨w⟩²·r) − 4πr·ρ. Here ρ = 1/26.136. For X-rays w is taken as the atomic number, and for neutrons it is the natural element's scattering length in pymatgen's table. At 300 K, in 1/Å²:

| r (Å) | X-rays | neutrons |
| --- | --- | --- |
| 1.20 | −0.58 | −0.58 |
| 1.30 | −0.63 | −0.63 |
| 1.40 | −0.67 | −0.67 |
| 1.50 | −0.72 | −0.71 |
| 1.60 | −0.62 | −0.13 |
| 1.70 | −0.77 | −0.62 |
| 1.80 | −0.87 | −0.87 |
| 1.90 | −0.91 | −0.91 |
| 2.00 | −0.96 | −0.96 |
| 2.10 | −0.99 | −0.99 |
| 2.20 | −0.06 | 0.31 |
| 2.30 | 0.78 | 1.50 |
| 2.40 | −0.69 | −0.79 |
| 2.50 | 3.45 | 1.53 |
| 2.60 | 1.45 | 0.53 |
| 2.70 | −1.21 | −1.03 |
| 2.80 | −1.34 | −1.30 |
| 2.90 | −1.38 | −1.34 |
| 3.00 | −1.38 | −1.25 |
| 3.10 | −1.36 | −1.18 |
| 3.20 | −1.39 | −1.21 |
| 3.30 | −1.23 | −0.96 |
| 3.40 | −0.70 | −0.45 |
| 3.50 | 0.47 | 0.70 |
| 3.60 | 1.57 | 1.84 |
| 3.70 | 1.93 | 2.11 |
| 3.80 | 2.09 | 2.19 |
| 3.90 | 2.02 | 2.12 |
| 4.00 | 1.53 | 1.57 |
| 4.10 | 0.84 | 0.80 |
| 4.20 | 0.36 | 0.38 |
| 4.30 | 0.11 | 0.21 |
| 4.40 | −0.05 | 0.03 |
| 4.50 | −0.09 | −0.10 |
| 4.60 | 0.01 | −0.11 |
| 4.70 | 0.04 | −0.12 |
| 4.80 | −0.19 | −0.29 |
| 4.90 | −0.65 | −0.62 |
| 5.00 | −1.19 | −1.06 |
| 5.10 | −1.62 | −1.44 |
| 5.20 | −1.83 | −1.62 |
| 5.30 | −1.85 | −1.66 |
| 5.40 | −1.69 | −1.57 |
| 5.50 | −1.31 | −1.25 |
| 5.60 | −0.63 | −0.69 |
| 5.70 | 0.32 | −0.01 |
| 5.80 | 1.11 | 0.52 |
| 5.90 | 1.24 | 0.67 |
| 6.00 | 1.14 | 0.73 |
| 6.10 | 1.22 | 0.89 |
| 6.20 | 1.26 | 1.02 |
| 6.30 | 1.00 | 0.86 |
| 6.40 | 0.45 | 0.41 |
| 6.50 | −0.15 | −0.10 |
| 6.60 | −0.53 | −0.38 |
| 6.70 | −0.51 | −0.26 |
| 6.80 | −0.19 | 0.15 |
| 6.90 | 0.21 | 0.61 |
| 7.00 | 0.53 | 0.92 |
| 7.10 | 0.71 | 1.04 |
| 7.20 | 0.81 | 1.06 |
| 7.30 | 0.91 | 1.04 |
| 7.40 | 1.03 | 1.05 |
| 7.50 | 1.08 | 1.06 |
| 7.60 | 0.91 | 0.90 |
| 7.70 | 0.41 | 0.43 |
| 7.80 | −0.26 | −0.24 |
| 7.90 | −0.81 | −0.84 |
| 8.00 | −1.09 | −1.18 |

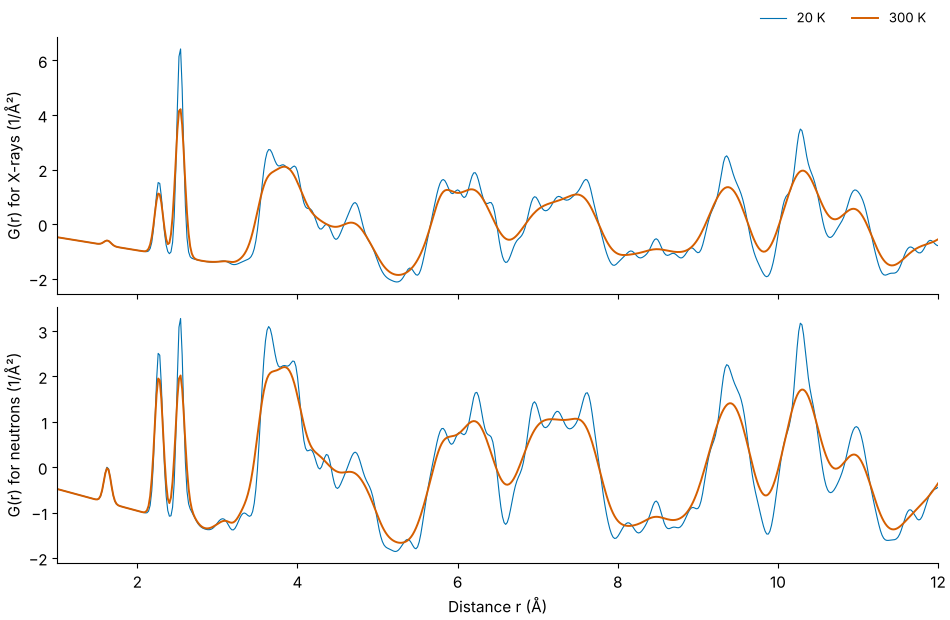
The reduced pair distribution function of F2 at 20 and 300 K, weighted for X-rays and for neutrons. The peaks' widths come from harmonic vibration alone, with no instrument's blur.

### Kinetic energies and isotopes

An atom's kinetic energy K is half of its share of every mode's energy, and its mean force constant is its mass times its mean square angular frequency. K exceeds the classical 3kT/2 by an amount that, when hot, goes as the force constant over the mass, so among one element's sites the stiffest draws the heavy isotopes most. Modes too soft to count elsewhere are given their classical energy here. For a nominal isotope one unit heavier than the element's mean mass m, whether or not it has one, ln β = (K/kT − 3/2)/(m + 1), to first order in the mass. For the first site below at 300 K that is (60.775/25.852 − 1.5)/(16.00 + 1) = 50.05×10⁻³. Between two phases at equilibrium the difference of their 1000 ln β is the vibrational part of the fractionation, per thousand. In the heaviest elements the nucleus's size matters more.

| Element | Atoms | Nearest neighbour (Å) | K at 20 K (meV) | K at 300 K | K at 600 K | Force constant (N/m) | 1000 ln β at 300 K | At 600 K |
| --- | --- | --- | --- | --- | --- | --- | --- | --- |
| O | 2 | 1.624 | 47.258 | 60.775 | 90.628 | 359 | 50.05 | 14.87 |
| O | 2 | 1.622 | 47.189 | 60.816 | 90.683 | 361 | 50.15 | 14.93 |
| Si | 2 | 2.262 | 35.421 | 50.054 | 83.495 | 269 | 15.00 | 3.95 |
| Si | 2 | 2.263 | 35.292 | 49.958 | 83.438 | 267 | 14.87 | 3.91 |
| Si | 2 | 1.634 | 39.606 | 53.273 | 85.487 | 367 | 19.28 | 5.27 |
| Si | 1 | 2.278 | 34.970 | 49.783 | 83.348 | 263 | 14.64 | 3.85 |
| Si | 2 | 1.633 | 39.750 | 53.360 | 85.536 | 369 | 19.39 | 5.31 |
| Si | 2 | 2.260 | 35.120 | 49.865 | 83.390 | 265 | 14.74 | 3.88 |
| Si | 1 | 1.622 | 54.196 | 64.759 | 92.601 | 713 | 34.55 | 10.00 |
| Se | 2 | 2.265 | 13.457 | 40.940 | 78.663 | 140 | 1.05 | 0.27 |
| Se | 2 | 2.269 | 13.171 | 40.851 | 78.616 | 134 | 1.00 | 0.26 |
| Se | 2 | 2.268 | 13.405 | 40.919 | 78.651 | 138 | 1.04 | 0.26 |
| Se | 2 | 2.282 | 13.322 | 40.886 | 78.634 | 136 | 1.02 | 0.26 |
| Se | 2 | 2.264 | 13.408 | 40.954 | 78.670 | 141 | 1.05 | 0.27 |
| Se | 2 | 2.267 | 13.718 | 41.025 | 78.707 | 145 | 1.09 | 0.28 |
| Se | 2 | 2.263 | 13.323 | 40.904 | 78.644 | 137 | 1.03 | 0.26 |
| Se | 2 | 2.262 | 13.528 | 40.971 | 78.678 | 142 | 1.06 | 0.27 |
| Se | 2 | 2.274 | 14.042 | 41.176 | 78.790 | 156 | 1.16 | 0.30 |
| Se | 2 | 2.261 | 13.953 | 41.063 | 78.726 | 148 | 1.11 | 0.28 |
| Se | 2 | 2.270 | 13.202 | 40.879 | 78.631 | 136 | 1.02 | 0.26 |
| Se | 2 | 2.260 | 13.631 | 40.982 | 78.685 | 142 | 1.07 | 0.27 |
| Se | 2 | 2.271 | 13.194 | 40.844 | 78.612 | 133 | 1.00 | 0.26 |
| Se | 2 | 2.269 | 13.215 | 40.915 | 78.650 | 138 | 1.03 | 0.26 |
| Se | 2 | 2.267 | 13.530 | 40.895 | 78.638 | 136 | 1.02 | 0.26 |
| Se | 2 | 2.267 | 13.696 | 40.964 | 78.674 | 141 | 1.06 | 0.27 |
| Se | 2 | 2.287 | 13.118 | 40.861 | 78.621 | 134 | 1.01 | 0.26 |
| Se | 2 | 2.279 | 13.929 | 41.137 | 78.770 | 154 | 1.14 | 0.29 |
| Sn | 2 | 2.524 | 13.698 | 40.915 | 78.643 | 206 | 0.69 | 0.18 |
| Sn | 2 | 2.524 | 13.728 | 40.925 | 78.648 | 207 | 0.69 | 0.18 |
| Sn | 2 | 2.526 | 13.785 | 40.951 | 78.661 | 209 | 0.70 | 0.18 |
| Sn | 2 | 2.524 | 13.838 | 40.966 | 78.669 | 211 | 0.71 | 0.18 |

## Limits

The motion is harmonic, so the peaks are symmetric. These values have no error bar of their own. No separate long-range electric term is added to the phonons, so the splitting of longitudinal from transverse optical modes is missing at Γ and rough near it.
